# Inelastic neutron scattering: Cs2SrRhCl7, polymorph S7

The nominal charges in Cs2SrRhCl7 are Cs +1, Sr +2, Rh +3 and Cl -1.

The phonons here are calculated in the learned interatomic potential that was used for the structure search.

A neutron that creates a phonon loses that phonon's energy, so the scattering at each momentum transfer Q maps the spectrum. For one mode of angular frequency ω and eigenvector e, the strength is |Σ b·exp(−Q·U·Q/2)·(Q·e)/√m|²·(n + 1)·ħ/(2ω). Σ runs over the primitive cell's N atoms, b is the natural element's coherent scattering length in pymatgen's table, U the atom's mean square displacement, m its mass and n the mode's occupation. The dynamical matrix is taken at Q with the atoms' positions in its phases, so e already holds the phase factor through which the atoms interfere. S(Q, E) is the sum of the strengths in an energy bin, averaged over the directions of Q, and divided by N and by the bin's width. Modes under 0.1 THz are left out.

## Polymorph S7

The phonons are the learned potential's, from a supercell of 264 atoms. In each of 40 shells of Q, 0.25 1/Å thick, 100 vectors were drawn at random. The table gives S(Q, E) in thousandths of fm² per meV and atom, averaged over ranges of Q in 1/Å. Empty rows are skipped. Below the optical modes the scattering comes from few of the vectors, and is the least sure. Warming fills the low modes, but its thermal factor also weakens every one-phonon line, so the warm spectrum can lie under the cold one at high energies.

| Energy (meV) | 20 K, Q 0 to 2 | 20 K, Q 2 to 4 | 20 K, Q 4 to 6 | 20 K, Q 6 to 8 | 20 K, Q 8 to 10 | 300 K, Q 2 to 10 |
| --- | --- | --- | --- | --- | --- | --- |
| 0.0 to 1.1 | 1.0 | 12.4 | 80.0 | 198.5 | 189.8 | 587.7 |
| 1.1 to 2.3 | 3.8 | 76.5 | 167.9 | 335.9 | 376.6 | 921.1 |
| 2.3 to 3.4 | 5.5 | 98.0 | 263.5 | 481.1 | 603.3 | 1070.7 |
| 3.4 to 4.5 | 8.3 | 131.5 | 324.0 | 606.0 | 857.3 | 1143.2 |
| 4.5 to 5.7 | 10.2 | 114.3 | 285.8 | 484.3 | 718.6 | 798.4 |
| 5.7 to 6.8 | 11.8 | 127.3 | 322.6 | 581.6 | 869.7 | 768.7 |
| 6.8 to 8.0 | 9.1 | 91.8 | 236.4 | 409.7 | 612.8 | 512.2 |
| 8.0 to 9.1 | 10.5 | 96.5 | 238.4 | 424.8 | 629.4 | 481.9 |
| 9.1 to 10.2 | 12.1 | 114.0 | 282.0 | 501.7 | 739.2 | 499.7 |
| 10.2 to 11.4 | 6.2 | 61.3 | 148.2 | 265.7 | 396.0 | 247.4 |
| 11.4 to 12.5 | 5.7 | 56.0 | 137.3 | 247.0 | 361.9 | 213.1 |
| 12.5 to 13.6 | 10.5 | 97.1 | 255.5 | 439.9 | 665.9 | 362.7 |
| 13.6 to 14.8 | 3.8 | 37.2 | 96.3 | 168.3 | 252.4 | 134.8 |
| 14.8 to 15.9 | 4.2 | 34.0 | 83.9 | 166.7 | 226.1 | 115.5 |
| 15.9 to 17.0 | 8.8 | 63.7 | 160.2 | 294.4 | 429.5 | 208.0 |
| 17.0 to 18.2 | 8.6 | 57.7 | 146.1 | 259.2 | 387.1 | 165.6 |
| 18.2 to 19.3 | 16.0 | 97.4 | 255.2 | 439.3 | 627.6 | 246.9 |
| 19.3 to 20.5 | 6.8 | 42.3 | 110.2 | 165.9 | 265.2 | 101.2 |
| 20.5 to 21.6 | 14.7 | 96.4 | 237.4 | 413.9 | 592.8 | 233.7 |
| 21.6 to 22.7 | 17.0 | 99.7 | 261.8 | 424.3 | 630.6 | 257.6 |
| 22.7 to 23.9 | 12.3 | 75.1 | 185.0 | 321.3 | 478.0 | 190.6 |
| 23.9 to 25.0 | 10.9 | 57.8 | 147.4 | 262.9 | 411.0 | 152.8 |
| 25.0 to 26.1 | 7.6 | 42.0 | 108.3 | 185.4 | 266.4 | 103.9 |
| 26.1 to 27.3 | 5.7 | 28.5 | 73.3 | 138.2 | 188.1 | 74.6 |
| 27.3 to 28.4 | 3.2 | 16.7 | 39.3 | 72.2 | 111.9 | 42.0 |
| 28.4 to 29.6 | 3.1 | 15.4 | 38.5 | 75.3 | 100.3 | 40.1 |
| 34.1 to 35.2 | 3.5 | 37.9 | 88.9 | 175.3 | 249.2 | 82.4 |
| 35.2 to 36.4 | 4.0 | 36.5 | 85.6 | 167.7 | 234.4 | 75.7 |
| 37.5 to 38.6 | 6.4 | 35.0 | 82.9 | 143.1 | 212.7 | 66.5 |
| 38.6 to 39.8 | 3.0 | 12.4 | 41.3 | 72.8 | 97.0 | 33.1 |
| 39.8 to 40.9 | 4.8 | 21.4 | 64.1 | 124.1 | 172.6 | 54.4 |
| 40.9 to 42.1 | 1.8 | 6.4 | 21.9 | 37.6 | 53.8 | 16.5 |
| 42.1 to 43.2 | 0.9 | 4.2 | 12.4 | 21.9 | 28.9 | 8.6 |
| 43.2 to 44.3 | 0.9 | 3.9 | 13.5 | 23.7 | 34.9 | 9.4 |

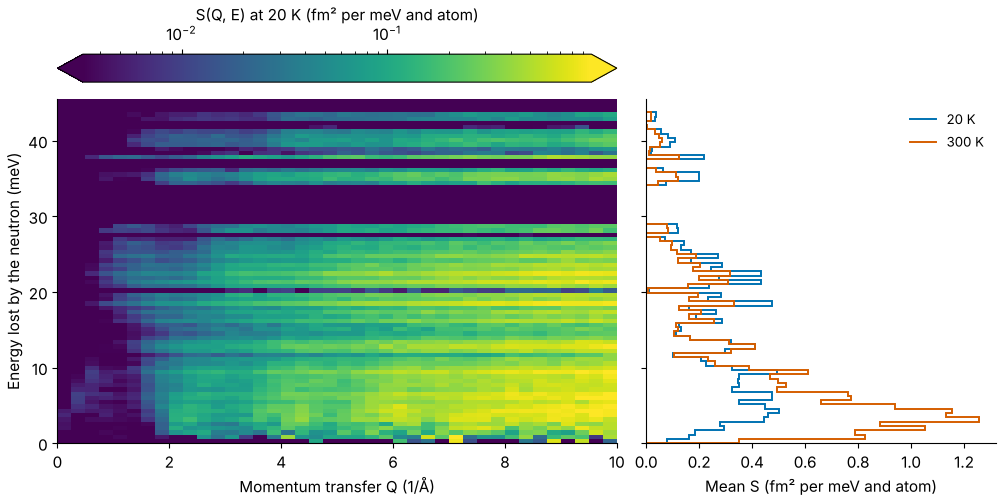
The coherent one-phonon scattering by a powder of S7 at 20 K (left, on a logarithmic scale), and its mean over Q from 2 to 10 1/Å at two temperatures (right). The speckle comes from sampling 100 vectors in each shell of Q.

These are the peaks of the mean spectrum at 20 K. A peak is a bin, 0.57 meV wide, that stands over three combined standard errors above the dip between it and any higher one. The search starts after the first bin that lies wholly above 0.1 THz, and at most the ten highest are listed.

| Energy (meV) | THz | S (fm² per meV and atom) | Standard error of S over ten batches of directions |
| --- | --- | --- | --- |
| 4.3 | 1.03 | 0.5012 | ±0.0095 |
| 6.5 | 1.58 | 0.4764 | ±0.0114 |
| 9.4 | 2.27 | 0.4929 | ±0.0071 |
| 12.8 | 3.09 | 0.4098 | ±0.0107 |
| 16.2 | 3.92 | 0.2869 | ±0.0043 |
| 18.5 | 4.47 | 0.4764 | ±0.0082 |
| 19.6 | 4.74 | 0.2808 | ±0.0057 |
| 21.3 | 5.15 | 0.4333 | ±0.0050 |
| 22.4 | 5.43 | 0.4347 | ±0.0066 |
| 23.6 | 5.70 | 0.2844 | ±0.0035 |

## Limits

As a test, six supercells were drawn from the harmonic phonons' own distribution of displacements, with zero-point motion. This is the rms force that the harmonic constants miss in them, as a share of the whole, at the first of 100, 300 and 600 K where it passes 40%. A large share need not shift an element's mean frequency much.

| T (K) | All atoms of S7 | Cl | Sr | Rh | Cs |
| --- | --- | --- | --- | --- | --- |
| 600 | 38% | 38% | 44% | 25% | 55% |

The bars cover the sampling alone. Incoherent scattering, absorption, scattering by several phonons and the modes' widths are left out, as is which Q and E an instrument can reach. For Cs in S7 55% of the rms force isn't harmonic at 600 K, so that element's motion is rough from there. No separate long-range electric term is added to the phonons, so the splitting of longitudinal from transverse optical modes is missing at Γ and rough near it. Neutrons are strongly absorbed by natural Rh, and that absorption is left out.
